# The electronic properties of each polymorph of Cs15Na3Nb2V2AsPO24

The nominal charges in Cs15Na3Nb2V2AsPO24 are Cs +1, Na +1, Nb +5, V +5, As +5, P +5 and O -2. A search with a learned interatomic potential found its low states, of which a few were chosen to stand for the rest. The states were relaxed in DFT (VASP 6.6.1, r²SCAN+rVV10, PAW, a cutoff of 600 eV, no spin-orbit coupling and no U), keeping their symmetry. They were picked by the potential's energies, as the lowest states of the close polymorphs and of some unlike ones, with samples of the orderings, so some low states are left out. The relaxations used a coarser k-mesh than the final energies and bands. A structure is given by its space group, its conventional cell in Å and degrees, and one atom of each site, with its Wyckoff position and fractional coordinates. Wave vectors and meshes refer to the primitive cell that was calculated, which isn't always the one printed. An atom's neighbours are those within 1.2 times the distance of its nearest, with each distance scaled by the two atoms' covalent radii, and any within the sum of those radii.

The states, with their space group (at a looser tolerance than in the listed structures), their energy in meV per atom above the lowest in DFT and in the learned potential, their volume in Å³/atom, and their r²SCAN+rVV10 gap in eV:
F2-1 (one ordering of polymorph F2), P1: 0.0, 0.0, 21.02, 4.14 (7.17 in the hybrid)
F2-5 (an ordering of polymorph F2), P1: 0.0, 0.0, 21.02, 4.14 (7.17 in the hybrid)
F1-1 (one ordering of polymorph F2), P1: 0.0, 0.0, 21.02, 4.14 (7.17 in the hybrid)
F1-6 (an ordering of polymorph F2), P1: +0.3, +0.5, 20.94, 4.19 (7.21 in the hybrid)
F2-16 (an ordering of polymorph F2), P1: +1.0, +1.1, 21.02, 4.18 (7.17 in the hybrid)
F2-38 (an ordering of polymorph F2), P1: +1.4, +1.9, 21.04, 4.15 (7.27 in the hybrid)
F1-47 (an ordering of polymorph F2), P1: +1.4, +2.4, 21.06, 4.23 (7.29 in the hybrid)
F2-90 (an ordering of polymorph F2), P1: +4.5, +4.0, 21.09, 4.10 (7.18 in the hybrid)
F1-SQS (a special quasirandom structure of polymorph F2), P1: +5.2, +5.3, 21.01, 3.98 (7.06 in the hybrid)
S154 (an ordered state of polymorph S155), P1: +6.3, +6.0, 21.00, 4.23 (7.36 in the hybrid)
S155 (an ordered state), P1: +6.3, +6.0, 21.05, 4.18 (7.32 in the hybrid)
F3-1 (one ordering of polymorph F3), P1: +6.8, +5.3, 21.29, 4.11 (7.23 in the hybrid)
S195 (an ordered state of polymorph S155), P1: +7.0, +6.8, 20.98, 4.25 (7.37 in the hybrid)
F3-5 (an ordering of polymorph F3), P1: +7.6, +6.2, 21.29, 4.09 (7.20 in the hybrid)
S205 (an ordered state), P1: +7.8, +7.0, 21.16, 4.21 (7.26 in the hybrid)
S196 (an ordered state of polymorph S205), P1: +7.8, +6.9, 21.11, 4.17 (7.26 in the hybrid)
S236 (an ordered state), P1: +7.9, +7.4, 21.10, 4.16 (7.28 in the hybrid)
S243 (an ordered state), P1: +8.0, +7.6, 21.07, 4.16 (7.29 in the hybrid)
S267 (an ordered state), P1: +8.5, +8.0, 21.08, 4.15 (7.23 in the hybrid)
F3-36 (an ordering of polymorph F3), P1: +8.7, +7.7, 21.20, 4.08 (7.17 in the hybrid)
S296 (an ordered state), P1: +8.8, +8.3, 20.97, 4.19 (7.33 in the hybrid)
S328 (an ordered state of polymorph S296), P1: +8.9, +8.7, 20.96, 4.20 (7.35 in the hybrid)
S286 (an ordered state), P1: +9.6, +8.2, 21.15, 4.03 (7.01 in the hybrid)
S321 (an ordered state), P1: +9.7, +8.6, 21.13, 4.14 (7.28 in the hybrid)
S256 (an ordered state), P1: +10.0, +7.8, 21.33, 4.13 (7.17 in the hybrid)
F3-92 (an ordering of polymorph F3), P1: +10.4, +10.1, 21.23, 4.19 (7.28 in the hybrid), not fully relaxed
S599 (an ordered state), P1: +11.8, +11.7, 21.06, 4.22 (7.30 in the hybrid)
F4-1 (one ordering of polymorph F4), P1: +34.3, +30.6, 21.62, 4.08 (7.07 in the hybrid)
F4-33 (an ordering of polymorph F4), P1: +37.8, +34.0, 21.78, 4.07 (7.06 in the hybrid)
The hybrid's share of exact exchange is 1/ε∞. For F1-1, F1-6, F1-47, F3-1, F1-SQS, S154, F3-36, S256, S599, F4-1, F4-33, F3-92, F3-5, S155, S195, S267, S296, S328, S321, S236, S196, S205, S286 and S243 it was taken from another low structure's ε∞. Any other ordering takes its framework's.

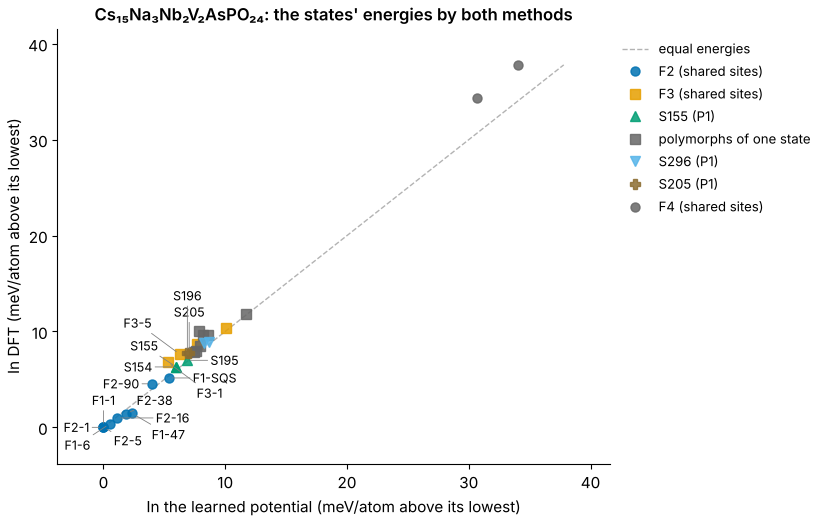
The static energies of the 29 states calculated in r²SCAN+rVV10 against the learned potential's, by polymorph. Both put F2-1 lowest. After a common shift the two differ by 1.0 meV/atom, as a root mean square.

## Each polymorph's properties

Each polymorph has its own properties, averaged over its own orderings and no others. An ordering's share is the potential's, for all the orderings that it stands for, times the Boltzmann factor of what DFT changes in the energy of its cell. Where one ordering's DFT energy is rough, its polymorph keeps the potential's shares, and DFT moves no weight. An error of 1 meV per atom in a large cell is several kT, so DFT's shares can fall on one ordering by chance, and the average under the potential's own shares follows in brackets. The spread is that over the orderings. The polymorphs' properties are for static structures, with no thermal expansion and no shift of the gap by vibrations.

Polymorph F2 at 100 K: F2-5 93%, F2-16 6.6%. That is 1.2 effective orderings, and DFT moved 3.3% of the weight.
volume: 21.02 Å³/atom, spread 0.00 (21.02)
r²SCAN+rVV10 gap: 4.141 eV, spread 0.010 (4.140)
r²SCAN+rVV10 direct gap: 4.142 eV, spread 0.010 (4.141)
gap in the hybrid: 7.172 eV, spread 0.009 (7.171)
mean inverse hole mass: 0.15 per electron mass, spread 0.01 (0.15)
mean inverse electron mass: 0.30 per electron mass, spread 0.03 (0.30)
framework's ε∞: 2.91

Polymorph F2 at 200 K: F2-5 65%, F2-16 23%, F2-38 12%. That is 2.1 effective orderings, and DFT moved 11% of the weight.
volume: 21.02 Å³/atom, spread 0.01 (21.02)
r²SCAN+rVV10 gap: 4.149 eV, spread 0.017 (4.147)
r²SCAN+rVV10 direct gap: 4.150 eV, spread 0.017 (4.148)
gap in the hybrid: 7.184 eV, spread 0.034 (7.176)
mean inverse hole mass: 0.14 per electron mass, spread 0.03 (0.15)
mean inverse electron mass: 0.28 per electron mass, spread 0.04 (0.28)
framework's ε∞: 2.91

Polymorph F2 at 300 K: F2-5 44%, F2-16 30%, F2-38 25%. That is 2.8 effective orderings, and DFT moved 12% of the weight.
volume: 21.03 Å³/atom, spread 0.01 (21.03)
r²SCAN+rVV10 gap: 4.154 eV, spread 0.018 (4.153)
r²SCAN+rVV10 direct gap: 4.155 eV, spread 0.018 (4.153)
gap in the hybrid: 7.198 eV, spread 0.045 (7.186)
mean inverse hole mass: 0.13 per electron mass, spread 0.04 (0.14)
mean inverse electron mass: 0.27 per electron mass, spread 0.04 (0.27)
framework's ε∞: 2.91

Polymorph F2 at 450 K: F1-47 57%, F1-6 30%, F1-1 13%. That is 2.3 effective orderings, and DFT moved 24% of the weight.
volume: 21.01 Å³/atom, spread 0.05 (20.99)
r²SCAN+rVV10 gap: 4.206 eV, spread 0.032 (4.190)
r²SCAN+rVV10 direct gap: 4.207 eV, spread 0.032 (4.191)
gap in the hybrid: 7.248 eV, spread 0.046 (7.225)
mean inverse hole mass: 0.09 per electron mass, spread 0.06 (0.12)
mean inverse electron mass: 0.21 per electron mass, spread 0.05 (0.23)

Polymorph F2 at 600 K: F1-47 64%, F1-6 27%, F1-1 9.5%. That is 2.0 effective orderings, and DFT moved 18% of the weight.
volume: 21.02 Å³/atom, spread 0.05 (21.00)
r²SCAN+rVV10 gap: 4.210 eV, spread 0.030 (4.199)
r²SCAN+rVV10 direct gap: 4.212 eV, spread 0.030 (4.200)
gap in the hybrid: 7.254 eV, spread 0.044 (7.237)
mean inverse hole mass: 0.08 per electron mass, spread 0.06 (0.11)
mean inverse electron mass: 0.20 per electron mass, spread 0.05 (0.22)

Polymorph F2 at 750 K: F2-38 44%, F2-16 29%, F2-5 18%, F2-90 9.0%. That is 3.1 effective orderings, and DFT moved 9.0% of the weight.
volume: 21.04 Å³/atom, spread 0.02 (21.04)
r²SCAN+rVV10 gap: 4.153 eV, spread 0.023 (4.149)
r²SCAN+rVV10 direct gap: 4.153 eV, spread 0.023 (4.149)
gap in the hybrid: 7.218 eV, spread 0.050 (7.209)
mean inverse hole mass: 0.10 per electron mass, spread 0.05 (0.10)
mean inverse electron mass: 0.26 per electron mass, spread 0.04 (0.25)
framework's ε∞: 2.91

Polymorph F2 at 900 K: F2-38 44%, F2-16 27%, F2-5 16%, F2-90 14%. That is 3.2 effective orderings, and DFT moved 8.2% of the weight.
volume: 21.04 Å³/atom, spread 0.02 (21.04)
r²SCAN+rVV10 gap: 4.150 eV, spread 0.025 (4.146)
r²SCAN+rVV10 direct gap: 4.150 eV, spread 0.025 (4.146)
gap in the hybrid: 7.218 eV, spread 0.050 (7.210)
mean inverse hole mass: 0.09 per electron mass, spread 0.05 (0.09)
mean inverse electron mass: 0.25 per electron mass, spread 0.04 (0.25)
framework's ε∞: 2.91

Polymorph F2 at 1050 K: F2-38 44%, F2-16 25%, F2-90 18%, F2-5 14%. That is 3.3 effective orderings, and DFT moved 7.8% of the weight.
volume: 21.04 Å³/atom, spread 0.02 (21.05)
r²SCAN+rVV10 gap: 4.147 eV, spread 0.027 (4.143)
r²SCAN+rVV10 direct gap: 4.148 eV, spread 0.027 (4.144)
gap in the hybrid: 7.218 eV, spread 0.050 (7.210)
mean inverse hole mass: 0.09 per electron mass, spread 0.05 (0.09)
mean inverse electron mass: 0.25 per electron mass, spread 0.05 (0.24)
framework's ε∞: 2.91

Polymorph F2 at 1200 K: F2-38 43%, F2-16 23%, F2-90 22%, F2-5 12%. That is 3.3 effective orderings, and DFT moved 7.5% of the weight.
volume: 21.04 Å³/atom, spread 0.03 (21.05)
r²SCAN+rVV10 gap: 4.145 eV, spread 0.029 (4.141)
r²SCAN+rVV10 direct gap: 4.145 eV, spread 0.029 (4.141)
gap in the hybrid: 7.217 eV, spread 0.050 (7.210)
mean inverse hole mass: 0.09 per electron mass, spread 0.05 (0.09)
mean inverse electron mass: 0.25 per electron mass, spread 0.05 (0.24)
framework's ε∞: 2.91

Polymorph F2 at 1500 K: F2-38 40%, F2-90 28%, F2-16 21%, F2-5 10%. That is 3.4 effective orderings, and DFT moved 6.7% of the weight.
volume: 21.05 Å³/atom, spread 0.03 (21.05)
r²SCAN+rVV10 gap: 4.141 eV, spread 0.030 (4.137)
r²SCAN+rVV10 direct gap: 4.141 eV, spread 0.030 (4.137)
gap in the hybrid: 7.215 eV, spread 0.049 (7.209)
mean inverse hole mass: 0.08 per electron mass, spread 0.05 (0.08)
mean inverse electron mass: 0.24 per electron mass, spread 0.05 (0.24)
framework's ε∞: 2.91

Polymorph F2 at 1800 K: F2-38 38%, F2-90 34%, F2-16 19%, F2-5 8.7%. That is 3.3 effective orderings, and DFT moved 6.0% of the weight.
volume: 21.05 Å³/atom, spread 0.03 (21.05)
r²SCAN+rVV10 gap: 4.138 eV, spread 0.031 (4.134)
r²SCAN+rVV10 direct gap: 4.138 eV, spread 0.032 (4.135)
gap in the hybrid: 7.213 eV, spread 0.048 (7.208)
mean inverse hole mass: 0.08 per electron mass, spread 0.05 (0.08)
mean inverse electron mass: 0.24 per electron mass, spread 0.05 (0.23)
framework's ε∞: 2.91

Polymorph S155 at 100 K, from its state S155 alone, its lowest in free energy:
volume: 21.05 Å³/atom
r²SCAN+rVV10 gap: 4.176 eV
r²SCAN+rVV10 direct gap: 4.179 eV
gap in the hybrid: 7.317 eV
mean inverse hole mass: 0.07 per electron mass
mean inverse electron mass: 0.30 per electron mass

Polymorph S155 at 200 K, from its state S155 alone, its lowest in free energy:
volume: 21.05 Å³/atom
r²SCAN+rVV10 gap: 4.176 eV
r²SCAN+rVV10 direct gap: 4.179 eV
gap in the hybrid: 7.317 eV
mean inverse hole mass: 0.07 per electron mass
mean inverse electron mass: 0.30 per electron mass

Polymorph S155 at 300 K, from its state S155 alone, its lowest in free energy:
volume: 21.05 Å³/atom
r²SCAN+rVV10 gap: 4.176 eV
r²SCAN+rVV10 direct gap: 4.179 eV
gap in the hybrid: 7.317 eV
mean inverse hole mass: 0.07 per electron mass
mean inverse electron mass: 0.30 per electron mass

Polymorph S155 at 450 K, from its state S195 alone, its lowest in free energy:
volume: 20.98 Å³/atom
r²SCAN+rVV10 gap: 4.248 eV
r²SCAN+rVV10 direct gap: 4.250 eV
gap in the hybrid: 7.372 eV
mean inverse hole mass: 0.09 per electron mass
mean inverse electron mass: 0.19 per electron mass

Polymorph S155 at 600 K, from its state S195 alone, its lowest in free energy:
volume: 20.98 Å³/atom
r²SCAN+rVV10 gap: 4.248 eV
r²SCAN+rVV10 direct gap: 4.250 eV
gap in the hybrid: 7.372 eV
mean inverse hole mass: 0.09 per electron mass
mean inverse electron mass: 0.19 per electron mass

Polymorph S155 at 750 K, from its state S195 alone, its lowest in free energy:
volume: 20.98 Å³/atom
r²SCAN+rVV10 gap: 4.248 eV
r²SCAN+rVV10 direct gap: 4.250 eV
gap in the hybrid: 7.372 eV
mean inverse hole mass: 0.09 per electron mass
mean inverse electron mass: 0.19 per electron mass

Polymorph S155 at 900 K, from its state S195 alone, its lowest in free energy:
volume: 20.98 Å³/atom
r²SCAN+rVV10 gap: 4.248 eV
r²SCAN+rVV10 direct gap: 4.250 eV
gap in the hybrid: 7.372 eV
mean inverse hole mass: 0.09 per electron mass
mean inverse electron mass: 0.19 per electron mass

Polymorph S155 at 1050 K, from its state S195 alone, its lowest in free energy:
volume: 20.98 Å³/atom
r²SCAN+rVV10 gap: 4.248 eV
r²SCAN+rVV10 direct gap: 4.250 eV
gap in the hybrid: 7.372 eV
mean inverse hole mass: 0.09 per electron mass
mean inverse electron mass: 0.19 per electron mass

Polymorph S155 at 1200 K, from its state S195 alone, its lowest in free energy:
volume: 20.98 Å³/atom
r²SCAN+rVV10 gap: 4.248 eV
r²SCAN+rVV10 direct gap: 4.250 eV
gap in the hybrid: 7.372 eV
mean inverse hole mass: 0.09 per electron mass
mean inverse electron mass: 0.19 per electron mass

Polymorph S155 at 1500 K, from its state S195 alone, its lowest in free energy:
volume: 20.98 Å³/atom
r²SCAN+rVV10 gap: 4.248 eV
r²SCAN+rVV10 direct gap: 4.250 eV
gap in the hybrid: 7.372 eV
mean inverse hole mass: 0.09 per electron mass
mean inverse electron mass: 0.19 per electron mass

Polymorph S155 at 1800 K, from its state S195 alone, its lowest in free energy:
volume: 20.98 Å³/atom
r²SCAN+rVV10 gap: 4.248 eV
r²SCAN+rVV10 direct gap: 4.250 eV
gap in the hybrid: 7.372 eV
mean inverse hole mass: 0.09 per electron mass
mean inverse electron mass: 0.19 per electron mass

Polymorph F3 at 100 K: F3-1 89%, F3-5 11%. That is 1.2 effective orderings, and DFT moved 6.2% of the weight.
volume: 21.29 Å³/atom, spread 0.01 (21.29)
r²SCAN+rVV10 gap: 4.106 eV, spread 0.005 (4.107)
r²SCAN+rVV10 direct gap: 4.107 eV, spread 0.005 (4.108)
gap in the hybrid: 7.226 eV, spread 0.009 (7.228)
mean inverse hole mass: 0.03 per electron mass, spread 0.02 (0.03)
mean inverse electron mass: 0.14 per electron mass, spread 0.00 (0.14)

Polymorph F3 at 200 K: F3-1 51%, F3-5 36%, F3-36 12%. That is 2.5 effective orderings, and DFT moved 15% of the weight.
volume: 21.28 Å³/atom, spread 0.03 (21.29)
r²SCAN+rVV10 gap: 4.100 eV, spread 0.013 (4.103)
r²SCAN+rVV10 direct gap: 4.100 eV, spread 0.013 (4.103)
gap in the hybrid: 7.213 eV, spread 0.020 (7.219)
mean inverse hole mass: 0.06 per electron mass, spread 0.03 (0.05)
mean inverse electron mass: 0.15 per electron mass, spread 0.01 (0.14)

Polymorph F3 at 300 K: F3-5 38%, F3-1 28%, F3-36 27%, F3-92 6.5%. That is 3.3 effective orderings, and DFT moved 18% of the weight.
volume: 21.26 Å³/atom, spread 0.04 (21.28)
r²SCAN+rVV10 gap: 4.100 eV, spread 0.027 (4.098)
r²SCAN+rVV10 direct gap: 4.101 eV, spread 0.026 (4.099)
gap in the hybrid: 7.207 eV, spread 0.027 (7.210)
mean inverse hole mass: 0.07 per electron mass, spread 0.03 (0.07)
mean inverse electron mass: 0.15 per electron mass, spread 0.02 (0.15)

Polymorph F3 at 450 K: F3-36 37%, F3-5 28%, F3-92 21%, F3-1 13%. That is 3.5 effective orderings, and DFT moved 20% of the weight.
volume: 21.24 Å³/atom, spread 0.04 (21.26)
r²SCAN+rVV10 gap: 4.111 eV, spread 0.043 (4.099)
r²SCAN+rVV10 direct gap: 4.112 eV, spread 0.043 (4.100)
gap in the hybrid: 7.211 eV, spread 0.038 (7.205)
mean inverse hole mass: 0.08 per electron mass, spread 0.02 (0.08)
mean inverse electron mass: 0.17 per electron mass, spread 0.03 (0.16)

Polymorph F3 at 600 K: F3-36 38%, F3-92 34%, F3-5 21%, F3-1 7.5%. That is 3.2 effective orderings, and DFT moved 16% of the weight.
volume: 21.23 Å³/atom, spread 0.04 (21.24)
r²SCAN+rVV10 gap: 4.122 eV, spread 0.051 (4.107)
r²SCAN+rVV10 direct gap: 4.123 eV, spread 0.050 (4.108)
gap in the hybrid: 7.218 eV, spread 0.044 (7.208)
mean inverse hole mass: 0.08 per electron mass, spread 0.02 (0.08)
mean inverse electron mass: 0.18 per electron mass, spread 0.03 (0.17)

Polymorph F3 at 750 K: F3-92 43%, F3-36 37%, F3-5 16%, F3-1 5.0%. That is 2.9 effective orderings, and DFT moved 15% of the weight.
volume: 21.23 Å³/atom, spread 0.03 (21.24)
r²SCAN+rVV10 gap: 4.131 eV, spread 0.053 (4.117)
r²SCAN+rVV10 direct gap: 4.132 eV, spread 0.053 (4.117)
gap in the hybrid: 7.225 eV, spread 0.046 (7.214)
mean inverse hole mass: 0.08 per electron mass, spread 0.02 (0.08)
mean inverse electron mass: 0.18 per electron mass, spread 0.04 (0.17)

Polymorph F3 at 900 K: F3-92 49%, F3-36 35%, F3-5 13%, F3-1 3.7%. That is 2.7 effective orderings, and DFT moved 13% of the weight.
volume: 21.23 Å³/atom, spread 0.03 (21.23)
r²SCAN+rVV10 gap: 4.137 eV, spread 0.054 (4.124)
r²SCAN+rVV10 direct gap: 4.138 eV, spread 0.053 (4.125)
gap in the hybrid: 7.229 eV, spread 0.047 (7.219)
mean inverse hole mass: 0.08 per electron mass, spread 0.01 (0.09)
mean inverse electron mass: 0.19 per electron mass, spread 0.04 (0.18)

Polymorph F3 at 1050 K: F3-92 53%, F3-36 33%, F3-5 11%, F3-1 2.9%. That is 2.5 effective orderings, and DFT moved 11% of the weight.
volume: 21.23 Å³/atom, spread 0.03 (21.23)
r²SCAN+rVV10 gap: 4.141 eV, spread 0.054 (4.130)
r²SCAN+rVV10 direct gap: 4.142 eV, spread 0.053 (4.131)
gap in the hybrid: 7.233 eV, spread 0.047 (7.224)
mean inverse hole mass: 0.08 per electron mass, spread 0.01 (0.08)
mean inverse electron mass: 0.19 per electron mass, spread 0.04 (0.18)

Polymorph F3 at 1200 K: F3-92 56%, F3-36 32%, F3-5 10%, F3-1 2.4%. That is 2.4 effective orderings, and DFT moved 9.4% of the weight.
volume: 21.23 Å³/atom, spread 0.03 (21.23)
r²SCAN+rVV10 gap: 4.145 eV, spread 0.054 (4.135)
r²SCAN+rVV10 direct gap: 4.145 eV, spread 0.053 (4.136)
gap in the hybrid: 7.236 eV, spread 0.047 (7.228)
mean inverse hole mass: 0.08 per electron mass, spread 0.01 (0.08)
mean inverse electron mass: 0.19 per electron mass, spread 0.04 (0.19)

Polymorph F3 at 1500 K: F3-92 61%, F3-36 29%, F3-5 8.0%, F3-1 1.8%. That is 2.2 effective orderings, and DFT moved 7.3% of the weight.
volume: 21.23 Å³/atom, spread 0.03 (21.23)
r²SCAN+rVV10 gap: 4.149 eV, spread 0.053 (4.142)
r²SCAN+rVV10 direct gap: 4.150 eV, spread 0.053 (4.142)
gap in the hybrid: 7.239 eV, spread 0.046 (7.233)
mean inverse hole mass: 0.08 per electron mass, spread 0.01 (0.08)
mean inverse electron mass: 0.20 per electron mass, spread 0.04 (0.19)

Polymorph F3 at 1800 K: F3-92 63%, F3-36 28%, F3-5 7.0%, F3-1 1.5%. That is 2.1 effective orderings, and DFT moved 5.9% of the weight.
volume: 21.23 Å³/atom, spread 0.02 (21.23)
r²SCAN+rVV10 gap: 4.152 eV, spread 0.053 (4.146)
r²SCAN+rVV10 direct gap: 4.153 eV, spread 0.052 (4.147)
gap in the hybrid: 7.242 eV, spread 0.046 (7.237)
mean inverse hole mass: 0.08 per electron mass, spread 0.01 (0.08)
mean inverse electron mass: 0.20 per electron mass, spread 0.03 (0.20)

Polymorph S205, which is taken as one ordered structure:
volume: 21.16 Å³/atom
r²SCAN+rVV10 gap: 4.208 eV
r²SCAN+rVV10 direct gap: 4.208 eV
gap in the hybrid: 7.260 eV
mean inverse hole mass: 0.06 per electron mass
mean inverse electron mass: 0.13 per electron mass

Polymorph S236, which is taken as one ordered structure:
volume: 21.10 Å³/atom
r²SCAN+rVV10 gap: 4.160 eV
r²SCAN+rVV10 direct gap: 4.160 eV
gap in the hybrid: 7.277 eV
mean inverse hole mass: 0.03 per electron mass
mean inverse electron mass: 0.28 per electron mass

Polymorph S243, which is taken as one ordered structure:
volume: 21.07 Å³/atom
r²SCAN+rVV10 gap: 4.163 eV
r²SCAN+rVV10 direct gap: 4.164 eV
gap in the hybrid: 7.291 eV
mean inverse hole mass: 0.05 per electron mass
mean inverse electron mass: 0.18 per electron mass

Polymorph S267, which is taken as one ordered structure:
volume: 21.08 Å³/atom
r²SCAN+rVV10 gap: 4.146 eV
r²SCAN+rVV10 direct gap: 4.146 eV
gap in the hybrid: 7.232 eV
mean inverse hole mass: 0.12 per electron mass
mean inverse electron mass: 0.28 per electron mass

Polymorph S296 at 100 K, from its state S296 alone, its lowest in free energy:
volume: 20.97 Å³/atom
r²SCAN+rVV10 gap: 4.188 eV
r²SCAN+rVV10 direct gap: 4.188 eV
gap in the hybrid: 7.334 eV
mean inverse hole mass: 0.15 per electron mass
mean inverse electron mass: 0.14 per electron mass

Polymorph S296 at 200 K, from its state S296 alone, its lowest in free energy:
volume: 20.97 Å³/atom
r²SCAN+rVV10 gap: 4.188 eV
r²SCAN+rVV10 direct gap: 4.188 eV
gap in the hybrid: 7.334 eV
mean inverse hole mass: 0.15 per electron mass
mean inverse electron mass: 0.14 per electron mass

Polymorph S296 at 300 K, from its state S328 alone, its lowest in free energy:
volume: 20.96 Å³/atom
r²SCAN+rVV10 gap: 4.195 eV
r²SCAN+rVV10 direct gap: 4.195 eV
gap in the hybrid: 7.348 eV
mean inverse hole mass: 0.14 per electron mass
mean inverse electron mass: 0.09 per electron mass

Polymorph S296 at 450 K, from its state S328 alone, its lowest in free energy:
volume: 20.96 Å³/atom
r²SCAN+rVV10 gap: 4.195 eV
r²SCAN+rVV10 direct gap: 4.195 eV
gap in the hybrid: 7.348 eV
mean inverse hole mass: 0.14 per electron mass
mean inverse electron mass: 0.09 per electron mass

Polymorph S296 at 600 K, from its state S328 alone, its lowest in free energy:
volume: 20.96 Å³/atom
r²SCAN+rVV10 gap: 4.195 eV
r²SCAN+rVV10 direct gap: 4.195 eV
gap in the hybrid: 7.348 eV
mean inverse hole mass: 0.14 per electron mass
mean inverse electron mass: 0.09 per electron mass

Polymorph S296 at 750 K, from its state S328 alone, its lowest in free energy:
volume: 20.96 Å³/atom
r²SCAN+rVV10 gap: 4.195 eV
r²SCAN+rVV10 direct gap: 4.195 eV
gap in the hybrid: 7.348 eV
mean inverse hole mass: 0.14 per electron mass
mean inverse electron mass: 0.09 per electron mass

Polymorph S296 at 900 K, from its state S328 alone, its lowest in free energy:
volume: 20.96 Å³/atom
r²SCAN+rVV10 gap: 4.195 eV
r²SCAN+rVV10 direct gap: 4.195 eV
gap in the hybrid: 7.348 eV
mean inverse hole mass: 0.14 per electron mass
mean inverse electron mass: 0.09 per electron mass

Polymorph S296 at 1050 K, from its state S328 alone, its lowest in free energy:
volume: 20.96 Å³/atom
r²SCAN+rVV10 gap: 4.195 eV
r²SCAN+rVV10 direct gap: 4.195 eV
gap in the hybrid: 7.348 eV
mean inverse hole mass: 0.14 per electron mass
mean inverse electron mass: 0.09 per electron mass

Polymorph S296 at 1200 K, from its state S328 alone, its lowest in free energy:
volume: 20.96 Å³/atom
r²SCAN+rVV10 gap: 4.195 eV
r²SCAN+rVV10 direct gap: 4.195 eV
gap in the hybrid: 7.348 eV
mean inverse hole mass: 0.14 per electron mass
mean inverse electron mass: 0.09 per electron mass

Polymorph S296 at 1500 K, from its state S328 alone, its lowest in free energy:
volume: 20.96 Å³/atom
r²SCAN+rVV10 gap: 4.195 eV
r²SCAN+rVV10 direct gap: 4.195 eV
gap in the hybrid: 7.348 eV
mean inverse hole mass: 0.14 per electron mass
mean inverse electron mass: 0.09 per electron mass

Polymorph S296 at 1800 K, from its state S328 alone, its lowest in free energy:
volume: 20.96 Å³/atom
r²SCAN+rVV10 gap: 4.195 eV
r²SCAN+rVV10 direct gap: 4.195 eV
gap in the hybrid: 7.348 eV
mean inverse hole mass: 0.14 per electron mass
mean inverse electron mass: 0.09 per electron mass

Polymorph S286, which is taken as one ordered structure:
volume: 21.15 Å³/atom
r²SCAN+rVV10 gap: 4.029 eV
r²SCAN+rVV10 direct gap: 4.029 eV
gap in the hybrid: 7.015 eV
mean inverse hole mass: 0.05 per electron mass
mean inverse electron mass: 0.53 per electron mass

Polymorph S321, which is taken as one ordered structure:
volume: 21.13 Å³/atom
r²SCAN+rVV10 gap: 4.144 eV
r²SCAN+rVV10 direct gap: 4.144 eV
gap in the hybrid: 7.280 eV
mean inverse hole mass: 0.02 per electron mass
mean inverse electron mass: 0.22 per electron mass

Polymorph S256, which is taken as one ordered structure:
volume: 21.33 Å³/atom
r²SCAN+rVV10 gap: 4.127 eV
r²SCAN+rVV10 direct gap: 4.127 eV
gap in the hybrid: 7.166 eV
mean inverse hole mass: 0.12 per electron mass
mean inverse electron mass: 0.30 per electron mass

Polymorph S599, which is taken as one ordered structure:
volume: 21.06 Å³/atom
r²SCAN+rVV10 gap: 4.216 eV
r²SCAN+rVV10 direct gap: 4.221 eV
gap in the hybrid: 7.296 eV
mean inverse hole mass: 0.04 per electron mass
mean inverse electron mass: 0.10 per electron mass

Polymorph F4 at 100 K: F4-1 100%. That is 1.0 effective orderings, and the weights are the potential's.
volume: 21.62 Å³/atom, spread 0.00 (21.62)
r²SCAN+rVV10 gap: 4.079 eV, spread 0.000 (4.079)
r²SCAN+rVV10 direct gap: 4.105 eV, spread 0.000 (4.105)
gap in the hybrid: 7.073 eV, spread 0.000 (7.073)
mean inverse hole mass: 0.04 per electron mass, spread 0.00 (0.04)
mean inverse electron mass: 0.08 per electron mass, spread 0.00 (0.08)

Polymorph F4 at 200 K: F4-1 99%. That is 1.0 effective orderings, and DFT moved 0.3% of the weight.
volume: 21.62 Å³/atom, spread 0.01 (21.62)
r²SCAN+rVV10 gap: 4.079 eV, spread 0.001 (4.079)
r²SCAN+rVV10 direct gap: 4.105 eV, spread 0.003 (4.105)
gap in the hybrid: 7.072 eV, spread 0.001 (7.072)
mean inverse hole mass: 0.04 per electron mass, spread 0.00 (0.04)
mean inverse electron mass: 0.08 per electron mass, spread 0.01 (0.08)

Polymorph F4 at 300 K: F4-1 94%, F4-33 5.5%. That is 1.1 effective orderings, and DFT moved 1.1% of the weight.
volume: 21.63 Å³/atom, spread 0.04 (21.63)
r²SCAN+rVV10 gap: 4.078 eV, spread 0.003 (4.078)
r²SCAN+rVV10 direct gap: 4.103 eV, spread 0.007 (4.103)
gap in the hybrid: 7.072 eV, spread 0.003 (7.072)
mean inverse hole mass: 0.04 per electron mass, spread 0.01 (0.04)
mean inverse electron mass: 0.08 per electron mass, spread 0.02 (0.09)

Polymorph F4 at 450 K: F4-1 80%, F4-33 20%. That is 1.5 effective orderings, and DFT moved 2.1% of the weight.
volume: 21.65 Å³/atom, spread 0.06 (21.66)
r²SCAN+rVV10 gap: 4.077 eV, spread 0.004 (4.077)
r²SCAN+rVV10 direct gap: 4.099 eV, spread 0.013 (4.098)
gap in the hybrid: 7.070 eV, spread 0.005 (7.070)
mean inverse hole mass: 0.04 per electron mass, spread 0.01 (0.04)
mean inverse electron mass: 0.10 per electron mass, spread 0.04 (0.10)

Polymorph F4 at 600 K: F4-1 64%, F4-33 36%. That is 1.9 effective orderings, and DFT moved 2.2% of the weight.
volume: 21.68 Å³/atom, spread 0.07 (21.68)
r²SCAN+rVV10 gap: 4.075 eV, spread 0.005 (4.075)
r²SCAN+rVV10 direct gap: 4.093 eV, spread 0.015 (4.093)
gap in the hybrid: 7.068 eV, spread 0.006 (7.068)
mean inverse hole mass: 0.03 per electron mass, spread 0.02 (0.03)
mean inverse electron mass: 0.12 per electron mass, spread 0.05 (0.12)

Polymorph F4 at 750 K: F4-1 50%, F4-33 50%. That is 2.0 effective orderings, and DFT moved 1.9% of the weight.
volume: 21.70 Å³/atom, spread 0.08 (21.70)
r²SCAN+rVV10 gap: 4.073 eV, spread 0.006 (4.073)
r²SCAN+rVV10 direct gap: 4.089 eV, spread 0.016 (4.089)
gap in the hybrid: 7.066 eV, spread 0.006 (7.066)
mean inverse hole mass: 0.03 per electron mass, spread 0.02 (0.03)
mean inverse electron mass: 0.13 per electron mass, spread 0.05 (0.13)

Polymorph F4 at 900 K: F4-33 60%, F4-1 40%. That is 1.9 effective orderings, and DFT moved 1.5% of the weight.
volume: 21.72 Å³/atom, spread 0.08 (21.72)
r²SCAN+rVV10 gap: 4.072 eV, spread 0.005 (4.072)
r²SCAN+rVV10 direct gap: 4.086 eV, spread 0.015 (4.085)
gap in the hybrid: 7.065 eV, spread 0.006 (7.065)
mean inverse hole mass: 0.02 per electron mass, spread 0.02 (0.02)
mean inverse electron mass: 0.14 per electron mass, spread 0.05 (0.14)

Polymorph F4 at 1050 K: F4-33 67%, F4-1 33%. That is 1.8 effective orderings, and DFT moved 1.2% of the weight.
volume: 21.73 Å³/atom, spread 0.07 (21.73)
r²SCAN+rVV10 gap: 4.071 eV, spread 0.005 (4.071)
r²SCAN+rVV10 direct gap: 4.084 eV, spread 0.015 (4.083)
gap in the hybrid: 7.064 eV, spread 0.006 (7.064)
mean inverse hole mass: 0.02 per electron mass, spread 0.01 (0.02)
mean inverse electron mass: 0.15 per electron mass, spread 0.05 (0.15)

Polymorph F4 at 1200 K: F4-33 73%, F4-1 27%. That is 1.7 effective orderings, and DFT moved 0.9% of the weight.
volume: 21.74 Å³/atom, spread 0.07 (21.74)
r²SCAN+rVV10 gap: 4.071 eV, spread 0.005 (4.071)
r²SCAN+rVV10 direct gap: 4.082 eV, spread 0.014 (4.082)
gap in the hybrid: 7.063 eV, spread 0.006 (7.063)
mean inverse hole mass: 0.02 per electron mass, spread 0.01 (0.02)
mean inverse electron mass: 0.16 per electron mass, spread 0.05 (0.16)

Polymorph F4 at 1500 K: F4-33 79%, F4-1 21%. That is 1.5 effective orderings, and DFT moved 0.6% of the weight.
volume: 21.75 Å³/atom, spread 0.06 (21.75)
r²SCAN+rVV10 gap: 4.070 eV, spread 0.004 (4.070)
r²SCAN+rVV10 direct gap: 4.080 eV, spread 0.013 (4.080)
gap in the hybrid: 7.062 eV, spread 0.005 (7.062)
mean inverse hole mass: 0.02 per electron mass, spread 0.01 (0.02)
mean inverse electron mass: 0.16 per electron mass, spread 0.04 (0.16)

Polymorph F4 at 1800 K: F4-33 83%, F4-1 17%. That is 1.4 effective orderings, and DFT moved 0.4% of the weight.
volume: 21.75 Å³/atom, spread 0.06 (21.75)
r²SCAN+rVV10 gap: 4.070 eV, spread 0.004 (4.069)
r²SCAN+rVV10 direct gap: 4.079 eV, spread 0.012 (4.078)
gap in the hybrid: 7.062 eV, spread 0.005 (7.062)
mean inverse hole mass: 0.02 per electron mass, spread 0.01 (0.02)
mean inverse electron mass: 0.17 per electron mass, spread 0.04 (0.17)

The average r²SCAN+rVV10 gap of polymorph F2 at 300 K, as each ordering's share times its value:
F2-5: 0.4431 × 4.138 = 1.8335
F2-16: 0.3021 × 4.179 = 1.2626
F2-38: 0.2527 × 4.153 = 1.0494
F2-90: 0.0020 × 4.097 = 0.0083
The sum is 4.1539 over shares of 0.9999, which gives 4.154 eV.

The average r²SCAN+rVV10 gap of polymorph F2 at 900 K, as each ordering's share times its value:
F2-38: 0.4427 × 4.153 = 1.8384
F2-16: 0.2671 × 4.179 = 1.1163
F2-5: 0.1552 × 4.138 = 0.6422
F2-90: 0.1350 × 4.097 = 0.5531
The sum is 4.1500 over shares of 1.0000, which gives 4.150 eV.

The average r²SCAN+rVV10 gap of polymorph F3 at 300 K, as each ordering's share times its value:
F3-5: 0.3819 × 4.093 = 1.5630
F3-1: 0.2806 × 4.108 = 1.1528
F3-36: 0.2725 × 4.079 = 1.1116
F3-92: 0.0651 × 4.192 = 0.2728
The sum is 4.1002 over shares of 1.0001, which gives 4.100 eV.

The average r²SCAN+rVV10 gap of polymorph F3 at 900 K, as each ordering's share times its value:
F3-92: 0.4865 × 4.192 = 2.0396
F3-36: 0.3478 × 4.079 = 1.4188
F3-5: 0.1292 × 4.093 = 0.5288
F3-1: 0.0365 × 4.108 = 0.1501
The sum is 4.1373 over shares of 1.0000, which gives 4.137 eV.

The average r²SCAN+rVV10 gap of polymorph F4 at 300 K, as each ordering's share times its value:
F4-1: 0.9448 × 4.079 = 3.8537
F4-33: 0.0552 × 4.068 = 0.2244
The sum is 4.0782 over shares of 1.0000, which gives 4.078 eV.

The average r²SCAN+rVV10 gap of polymorph F4 at 900 K, as each ordering's share times its value:
F4-33: 0.5994 × 4.068 = 2.4382
F4-1: 0.4006 × 4.079 = 1.6340
The sum is 4.0722 over shares of 1.0000, which gives 4.072 eV.

The mean density of states of polymorph F2 at 300 K, per eV and atom, every 0.2 eV from -8 eV, with each ordering's valence top or Fermi level at 0:
0.34 0.88 1.31 1.27 0.95 1.15 1.14 1.34 1.01 0.21 0.12 0.01 0.00 0.00 0.00 0.00 0.00 0.00 0.04 0.40 0.47 0.30 0.05 0.00 0.00 0.23 1.13 1.64 1.04 0.27 0.49 0.51 0.91 1.21 0.88 0.88 1.05 1.28 1.10 0.36 0.33 0.02 0.00 0.00 0.00 0.00 0.00 0.00 0.00 0.00 0.00 0.00 0.00 0.00 0.00 0.00 0.00 0.00 0.00 0.00 0.02 0.42 0.39 0.08 0.11 0.17 0.44 0.86 1.01 0.81 0.62

The mean density of states of polymorph F2 at 900 K, per eV and atom, every 0.2 eV from -8 eV, with each ordering's valence top or Fermi level at 0:
0.34 0.94 1.32 1.20 0.93 1.17 1.18 1.38 0.90 0.23 0.10 0.00 0.00 0.00 0.00 0.00 0.00 0.00 0.04 0.40 0.45 0.30 0.06 0.00 0.02 0.31 1.14 1.62 0.96 0.27 0.49 0.53 0.91 1.21 0.95 0.91 1.01 1.22 1.07 0.33 0.37 0.02 0.00 0.00 0.00 0.00 0.00 0.00 0.00 0.00 0.00 0.00 0.00 0.00 0.00 0.00 0.00 0.00 0.00 0.00 0.03 0.42 0.38 0.06 0.11 0.19 0.48 0.88 0.96 0.77 0.63

The mean density of states of polymorph F3 at 300 K, per eV and atom, every 0.2 eV from -8 eV, with each ordering's valence top or Fermi level at 0:
0.52 1.02 1.15 0.88 0.94 1.38 1.43 1.32 0.61 0.12 0.11 0.00 0.00 0.00 0.00 0.00 0.00 0.00 0.02 0.29 0.56 0.33 0.05 0.00 0.04 0.66 1.40 1.41 0.63 0.23 0.50 0.63 0.89 1.27 1.18 0.93 0.98 1.12 0.79 0.21 0.45 0.03 0.00 0.00 0.00 0.00 0.00 0.00 0.00 0.00 0.00 0.00 0.00 0.00 0.00 0.00 0.00 0.00 0.00 0.00 0.13 0.46 0.24 0.05 0.12 0.32 0.68 0.90 0.90 0.77 0.69

The mean density of states of polymorph F3 at 900 K, per eV and atom, every 0.2 eV from -8 eV, with each ordering's valence top or Fermi level at 0:
0.53 0.97 1.14 0.87 0.99 1.42 1.50 1.23 0.63 0.15 0.07 0.00 0.00 0.00 0.00 0.00 0.00 0.00 0.04 0.36 0.55 0.28 0.02 0.00 0.03 0.54 1.29 1.43 0.79 0.27 0.51 0.61 0.91 1.27 1.10 0.90 0.94 1.20 0.81 0.25 0.45 0.03 0.00 0.00 0.00 0.00 0.00 0.00 0.00 0.00 0.00 0.00 0.00 0.00 0.00 0.00 0.00 0.00 0.00 0.00 0.09 0.46 0.28 0.06 0.11 0.30 0.69 0.89 0.89 0.73 0.67

The mean density of states of polymorph F4 at 300 K, per eV and atom, every 0.2 eV from -8 eV, with each ordering's valence top or Fermi level at 0:
0.52 0.81 1.10 0.97 1.08 1.30 1.27 1.12 0.85 0.31 0.18 0.02 0.00 0.00 0.00 0.00 0.00 0.00 0.01 0.38 0.70 0.14 0.02 0.00 0.01 0.33 0.97 1.45 1.12 0.50 0.50 0.60 1.05 1.16 0.67 0.73 1.09 1.60 0.80 0.39 0.35 0.02 0.00 0.00 0.00 0.00 0.00 0.00 0.00 0.00 0.00 0.00 0.00 0.00 0.00 0.00 0.00 0.00 0.00 0.00 0.16 0.43 0.26 0.08 0.18 0.32 0.47 0.81 0.94 0.84 0.73

The mean density of states of polymorph F4 at 900 K, per eV and atom, every 0.2 eV from -8 eV, with each ordering's valence top or Fermi level at 0:
0.49 0.77 1.06 1.01 1.03 1.31 1.37 1.16 0.85 0.33 0.17 0.03 0.00 0.00 0.00 0.00 0.00 0.00 0.01 0.31 0.50 0.25 0.17 0.01 0.01 0.33 1.03 1.44 1.08 0.46 0.49 0.50 1.02 1.11 0.70 0.84 1.06 1.49 0.94 0.45 0.35 0.03 0.00 0.00 0.00 0.00 0.00 0.00 0.00 0.00 0.00 0.00 0.00 0.00 0.00 0.00 0.00 0.00 0.00 0.00 0.18 0.47 0.21 0.08 0.16 0.31 0.54 0.79 0.89 0.81 0.71

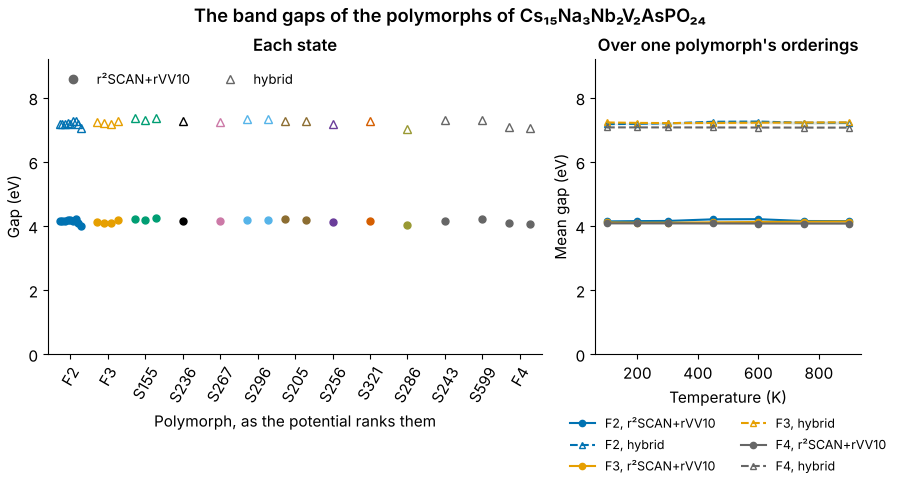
Left, the gaps of each polymorph's states that have DFT, with the hybrid's as triangles; in r²SCAN+rVV10 F2 has 3.98 to 4.23 eV, counting the cell that began quasirandom. Right, each polymorph with shared sites averaged over its own static orderings alone, with their spread shaded. In r²SCAN+rVV10 F2 has 4.15 eV at 300 K and 4.15 at 900 K; F3 has 4.10 eV at 300 K and 4.14 at 900 K; F4 has 4.08 eV at 300 K and 4.07 at 900 K.

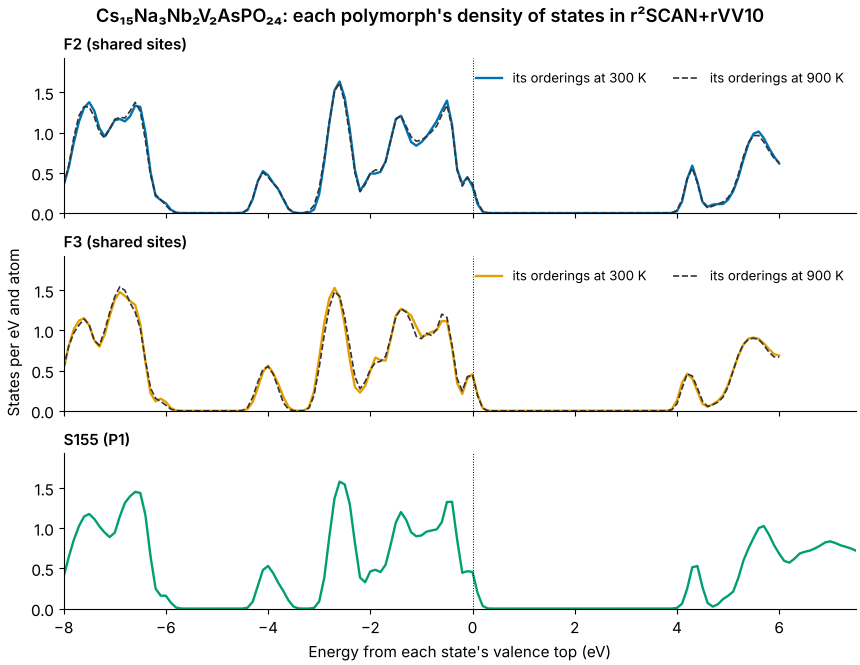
The density of states of F2, F3 and S155, the lowest 3 polymorphs in the potential at 300 K that have DFT. F2 and F3 are each averaged over its own static orderings, as weighted at 300 and 900 K. Each state's valence top is put at 0, and each is smeared by 0.1 eV.

A check of the orderings' shares in the averages from VASP (r2SCAN+rVV10), printed by the script:
polymorph F3:
     state meV/atom  used 300 K  corrected  used 900 K  corrected
      F3-1      6.8       0.281      0.214       0.037      0.032
      F3-5      7.6       0.382      0.351       0.129      0.189
     F3-36      8.7       0.273      0.406       0.348      0.430
     F3-92     10.4       0.065      0.029       0.486      0.349
mean gap at 300 K: used 4.100, corrected 4.093 eV
mean volume at 300 K: used 21.262, corrected 21.252 Å³/atom
free energy above the lowest polymorph at 300 K: used 6.2, corrected 6.2 meV/atom
Each ordering's weight goes to the DFT state nearest to it in the potential's energy. The shares used in the other outputs took the states' energies after a further relaxation, which the orderings hadn't had, and so misplace weight. The corrected ones take the search's energies for both.
